# Inelastic neutron scattering: MnAg2B12O21, polymorph S3

The nominal charges in MnAg2B12O21 are Mn +2, Ag +2, B +3 and O -2.

The phonons here are calculated in the learned interatomic potential that was used for the structure search.

A neutron that creates a phonon loses that phonon's energy, so the scattering at each momentum transfer Q maps the spectrum. For one mode of angular frequency ω and eigenvector e, the strength is |Σ b·exp(−Q·U·Q/2)·(Q·e)/√m|²·(n + 1)·ħ/(2ω). Σ runs over the primitive cell's N atoms, b is the natural element's coherent scattering length in pymatgen's table, U the atom's mean square displacement, m its mass and n the mode's occupation. The dynamical matrix is taken at Q with the atoms' positions in its phases, so e already holds the phase factor through which the atoms interfere. S(Q, E) is the sum of the strengths in an energy bin, averaged over the directions of Q, and divided by N and by the bin's width. Modes under 0.1 THz are left out.

## Polymorph S3

The phonons are the learned potential's, from a supercell of 3600 atoms. In each of 40 shells of Q, 0.25 1/Å thick, 100 vectors were drawn at random. The table gives S(Q, E) in thousandths of fm² per meV and atom, averaged over ranges of Q in 1/Å. Empty rows are skipped. Below the optical modes the scattering comes from few of the vectors, and is the least sure. Warming fills the low modes, but its thermal factor also weakens every one-phonon line, so the warm spectrum can lie under the cold one at high energies.

| Energy (meV) | 20 K, Q 0 to 2 | 20 K, Q 2 to 4 | 20 K, Q 4 to 6 | 20 K, Q 6 to 8 | 20 K, Q 8 to 10 | 300 K, Q 2 to 10 |
| --- | --- | --- | --- | --- | --- | --- |
| 0.0 to 2.6 | 1.4 | 3.0 | 17.2 | 22.2 | 27.1 | 110.5 |
| 2.6 to 5.2 | 3.2 | 16.7 | 71.3 | 95.2 | 158.5 | 305.6 |
| 5.2 to 7.8 | 3.1 | 21.4 | 66.9 | 97.8 | 165.8 | 211.9 |
| 7.8 to 10.4 | 4.5 | 21.6 | 69.2 | 102.4 | 162.7 | 171.6 |
| 10.4 to 13.0 | 4.6 | 23.5 | 70.5 | 106.6 | 172.5 | 148.6 |
| 13.0 to 15.6 | 4.2 | 20.2 | 57.9 | 86.6 | 144.8 | 103.8 |
| 15.6 to 18.2 | 3.0 | 16.1 | 47.9 | 72.6 | 114.9 | 75.4 |
| 18.2 to 20.8 | 3.2 | 18.7 | 54.2 | 84.4 | 125.5 | 77.8 |
| 20.8 to 23.4 | 2.5 | 15.1 | 41.7 | 64.8 | 101.1 | 56.4 |
| 23.4 to 26.0 | 1.7 | 12.1 | 34.2 | 51.9 | 81.7 | 44.2 |
| 26.0 to 28.6 | 1.2 | 7.0 | 20.4 | 33.8 | 52.7 | 25.9 |
| 28.6 to 31.2 | 1.5 | 8.2 | 25.4 | 36.8 | 58.5 | 28.6 |
| 31.2 to 33.8 | 1.0 | 6.3 | 17.4 | 25.6 | 42.9 | 19.9 |
| 33.8 to 36.4 | 1.2 | 7.2 | 21.0 | 32.6 | 49.3 | 23.2 |
| 36.4 to 39.0 | 1.0 | 6.0 | 19.1 | 27.6 | 44.1 | 19.5 |
| 39.0 to 41.6 | 1.5 | 6.9 | 21.9 | 32.8 | 51.3 | 22.0 |
| 41.6 to 44.2 | 1.1 | 5.7 | 16.9 | 28.3 | 44.4 | 18.5 |
| 44.2 to 46.8 | 1.0 | 4.5 | 15.5 | 23.5 | 39.4 | 15.8 |
| 46.8 to 49.4 | 0.7 | 3.8 | 13.2 | 19.4 | 31.3 | 12.7 |
| 49.4 to 52.0 | 0.9 | 4.4 | 15.3 | 22.6 | 36.2 | 14.6 |
| 52.0 to 54.6 | 0.5 | 2.6 | 8.5 | 12.5 | 20.4 | 8.2 |
| 54.6 to 57.2 | 0.6 | 2.8 | 11.3 | 15.7 | 26.7 | 10.5 |
| 57.2 to 59.8 | 0.7 | 3.3 | 12.8 | 19.8 | 30.8 | 12.2 |
| 59.8 to 62.4 | 0.5 | 2.4 | 8.7 | 12.8 | 22.3 | 8.5 |
| 62.4 to 65.0 | 0.3 | 1.5 | 5.9 | 9.4 | 13.8 | 5.6 |
| 65.0 to 67.7 | 0.3 | 2.0 | 9.0 | 12.2 | 20.9 | 8.0 |
| 67.7 to 70.3 | 0.3 | 1.7 | 7.7 | 10.9 | 16.3 | 6.5 |
| 70.3 to 72.9 | 0.5 | 2.6 | 11.7 | 17.7 | 28.7 | 10.8 |
| 72.9 to 75.5 | 0.5 | 2.4 | 10.4 | 16.0 | 24.3 | 9.3 |
| 75.5 to 78.1 | 0.4 | 2.4 | 9.5 | 14.2 | 24.2 | 8.6 |
| 78.1 to 80.7 | 0.4 | 4.2 | 14.6 | 22.1 | 35.6 | 12.9 |
| 80.7 to 83.3 | 0.5 | 6.2 | 21.3 | 34.2 | 51.4 | 19.1 |
| 83.3 to 85.9 | 0.4 | 4.2 | 15.0 | 24.1 | 38.8 | 13.8 |
| 85.9 to 88.5 | 0.3 | 2.8 | 11.7 | 18.0 | 28.3 | 10.3 |
| 88.5 to 91.1 | 0.3 | 2.1 | 8.5 | 12.6 | 21.0 | 7.6 |
| 91.1 to 93.7 | 0.2 | 1.6 | 5.9 | 9.0 | 14.7 | 5.4 |
| 93.7 to 96.3 | 0.2 | 0.9 | 3.7 | 6.4 | 8.7 | 3.5 |
| 96.3 to 98.9 | 0.5 | 2.1 | 7.0 | 12.0 | 16.4 | 6.7 |
| 98.9 to 101.5 | 0.3 | 1.1 | 4.3 | 7.2 | 10.9 | 3.9 |
| 101.5 to 104.1 | 0.2 | 0.8 | 3.1 | 5.6 | 7.8 | 2.9 |
| 104.1 to 106.7 | 0.2 | 0.7 | 2.7 | 4.2 | 6.7 | 2.5 |
| 106.7 to 109.3 | 0.4 | 2.3 | 5.7 | 11.1 | 15.3 | 6.0 |
| 109.3 to 111.9 | 0.3 | 1.6 | 4.3 | 8.7 | 11.4 | 4.5 |
| 111.9 to 114.5 | 0.2 | 0.7 | 2.1 | 4.6 | 5.9 | 2.3 |
| 114.5 to 117.1 | 0.2 | 0.9 | 3.3 | 6.0 | 8.0 | 3.1 |
| 117.1 to 119.7 | 0.1 | 0.5 | 1.5 | 3.3 | 3.5 | 1.5 |
| 119.7 to 122.3 | 0.4 | 1.5 | 4.0 | 8.6 | 10.8 | 4.2 |
| 122.3 to 124.9 | 0.3 | 1.3 | 3.4 | 7.2 | 9.4 | 3.6 |
| 124.9 to 127.5 | 0.3 | 1.8 | 3.5 | 8.7 | 11.2 | 4.2 |
| 127.5 to 130.1 | 0.2 | 1.5 | 2.9 | 6.4 | 8.2 | 3.2 |
| 130.1 to 132.7 | 0.2 | 1.3 | 2.5 | 5.9 | 7.3 | 2.9 |
| 132.7 to 135.3 | 0.0 | 0.2 | 0.5 | 1.0 | 0.9 | 0.5 |
| 135.3 to 137.9 | 0.2 | 0.7 | 1.7 | 4.4 | 5.3 | 2.0 |
| 137.9 to 140.5 | 0.1 | 0.4 | 0.8 | 1.6 | 2.0 | 0.8 |
| 140.5 to 143.1 | 0.2 | 1.8 | 2.5 | 6.7 | 8.7 | 3.5 |
| 143.1 to 145.7 | 0.2 | 2.0 | 2.8 | 7.2 | 9.7 | 3.8 |
| 145.7 to 148.3 | 0.1 | 1.0 | 1.4 | 3.5 | 4.3 | 1.8 |
| 153.5 to 156.1 | 0.2 | 1.7 | 2.3 | 6.1 | 8.3 | 3.2 |
| 156.1 to 158.7 | 0.2 | 1.8 | 2.3 | 6.1 | 8.0 | 3.2 |
| 158.7 to 161.3 | 0.2 | 2.6 | 3.3 | 9.1 | 11.6 | 4.6 |
| 161.3 to 163.9 | 0.1 | 1.7 | 2.1 | 6.0 | 7.6 | 3.0 |
| 163.9 to 166.5 | 0.1 | 0.9 | 1.2 | 3.0 | 4.5 | 1.7 |
| 166.5 to 169.1 | 0.3 | 3.0 | 4.3 | 11.4 | 15.5 | 5.9 |
| 169.1 to 171.7 | 0.2 | 2.1 | 2.9 | 7.4 | 9.4 | 3.8 |
| 171.7 to 174.3 | 0.2 | 2.1 | 2.7 | 7.6 | 9.6 | 3.8 |
| 174.3 to 176.9 | 0.2 | 1.9 | 2.3 | 6.5 | 8.9 | 3.4 |
| 176.9 to 179.5 | 0.2 | 2.0 | 2.5 | 6.7 | 8.9 | 3.4 |
| 179.5 to 182.1 | 0.1 | 1.9 | 2.3 | 6.4 | 9.0 | 3.3 |
| 182.1 to 184.7 | 0.1 | 1.5 | 1.7 | 4.7 | 7.0 | 2.6 |
| 184.7 to 187.3 | 0.0 | 0.7 | 0.8 | 2.4 | 3.1 | 1.2 |
| 187.3 to 189.9 | 0.0 | 1.0 | 1.2 | 2.9 | 4.4 | 1.7 |
| 189.9 to 192.5 | 0.1 | 1.4 | 1.4 | 4.3 | 5.6 | 2.3 |
| 192.5 to 195.1 | 0.0 | 0.0 | 0.0 | 0.1 | 0.2 | 0.1 |

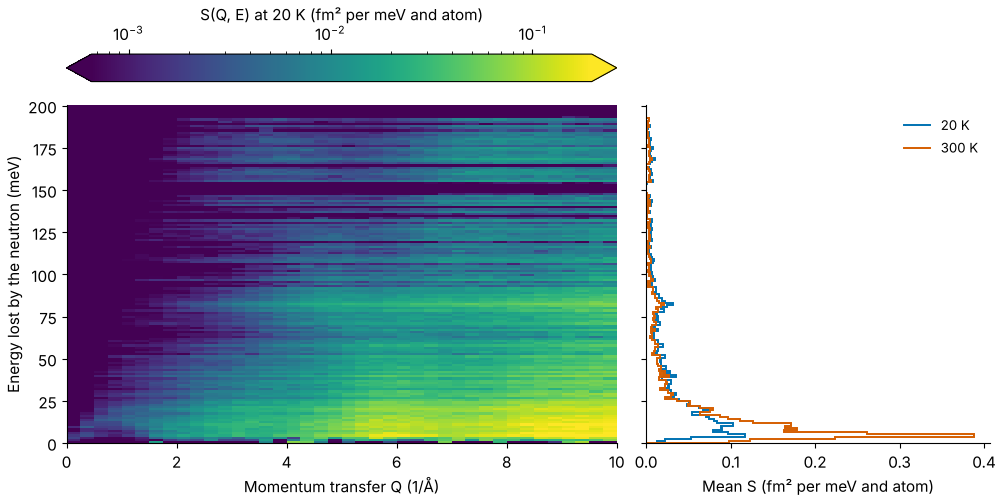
The coherent one-phonon scattering by a powder of S3 at 20 K (left, on a logarithmic scale), and its mean over Q from 2 to 10 1/Å at two temperatures (right). The speckle comes from sampling 100 vectors in each shell of Q.

These are the peaks of the mean spectrum at 20 K. A peak is a bin, 1.30 meV wide, that stands over three combined standard errors above the dip between it and any higher one. The search starts after the first bin that lies wholly above 0.1 THz, and at most the ten highest are listed.

| Energy (meV) | THz | S (fm² per meV and atom) | Standard error of S over ten batches of directions |
| --- | --- | --- | --- |
| 4.6 | 1.10 | 0.1173 | ±0.0039 |
| 11.1 | 2.67 | 0.1031 | ±0.0023 |
| 20.2 | 4.88 | 0.0739 | ±0.0013 |
| 29.3 | 7.08 | 0.0355 | ±0.0006 |
| 35.8 | 8.65 | 0.0296 | ±0.0004 |
| 39.7 | 9.59 | 0.0348 | ±0.0008 |
| 42.3 | 10.22 | 0.0286 | ±0.0004 |
| 44.9 | 10.85 | 0.0236 | ±0.0004 |
| 51.4 | 12.43 | 0.0218 | ±0.0006 |
| 82.6 | 19.98 | 0.0313 | ±0.0005 |

## Limits

As a test, six supercells were drawn from the harmonic phonons' own distribution of displacements, with zero-point motion. This is the rms force that the harmonic constants miss in them, as a share of the whole, at the first of 100, 300 and 600 K where it passes 40%. The test's supercell is smaller than the phonons', and has harmonic constants of its own. A large share need not shift an element's mean frequency much.

| T (K) | All atoms of S3 | B | O | Mn | Ag |
| --- | --- | --- | --- | --- | --- |
| 600 | 30% | 26% | 33% | 24% | 54% |

The bars cover the sampling alone. Incoherent scattering, absorption, scattering by several phonons and the modes' widths are left out, as is which Q and E an instrument can reach. For Ag in S3 54% of the rms force isn't harmonic at 600 K, so that element's motion is rough from there. No separate long-range electric term is added to the phonons, so the splitting of longitudinal from transverse optical modes is missing at Γ and rough near it. Neutrons are strongly absorbed by natural B, and that absorption is left out. The potential has no spins, and magnetic scattering is left out.
